# The orderings of SrSn3PbTe9 on framework F2

The nominal charges in SrSn3PbTe9 are Sr +2, Sn +4, Pb +4 and Te -2. This lists ways in which its elements can be arranged on one framework, each relaxed, atoms and cell together. These energies come from a learned interatomic potential, not from DFT, and are for static structures at zero pressure.

Framework F2 was taken from state S294. In its cell of 56 atoms, Sr, Sn and Pb share sites, which gives 8817900 arrangements. With the shared sites taken as alike it has space group P1, and 4 symmetry operations map the cell on itself. 1542 distinct ones were relaxed. A lattice cluster expansion proposed most of them, by importance sampling, but every energy is the potential's own. In 3 the atoms left the framework as they relaxed.

The mean cell, in Å and degrees: a 8.912, b 10.064, c 22.192, α 92.4, β 85.7, γ 116.3
Its other atoms, in fractional coordinates:
Te 0.907 0.001 0.765
Te 0.897 0.262 0.179
Te 0.952 0.977 0.485
Te 0.760 0.255 0.901
Te 0.116 0.260 0.334
Te 0.814 0.251 0.611
Te 0.545 0.009 0.053
Te 0.943 0.000 0.612
Te 0.741 0.006 0.333
Te 0.157 0.502 0.765
Te 0.147 0.762 0.179
Te 0.201 0.478 0.485
Te 0.007 0.755 0.902
Te 0.372 0.759 0.334
Te 0.064 0.752 0.613
Te 0.793 0.507 0.054
Te 0.189 0.500 0.612
Te 0.989 0.501 0.333
Te 0.406 0.001 0.764
Te 0.395 0.262 0.179
Te 0.448 0.976 0.485
Te 0.256 0.255 0.902
Te 0.619 0.259 0.334
Te 0.312 0.246 0.612
Te 0.045 0.008 0.052
Te 0.433 0.000 0.612
Te 0.242 0.008 0.332
Te 0.657 0.502 0.765
Te 0.646 0.763 0.179
Te 0.700 0.478 0.485
Te 0.507 0.754 0.901
Te 0.864 0.760 0.335
Te 0.561 0.745 0.611
Te 0.296 0.507 0.052
Te 0.688 0.500 0.612
Te 0.493 0.512 0.333
The shared sites:
1 0.821 0.207 0.456
2 0.915 0.260 0.046
3 0.783 0.251 0.763
4 0.890 0.005 0.907
5 0.517 0.016 0.194
6 0.068 0.700 0.451
7 0.164 0.755 0.043
8 0.034 0.751 0.764
9 0.139 0.504 0.904
10 0.768 0.517 0.194
11 0.320 0.201 0.450
12 0.416 0.259 0.045
13 0.285 0.251 0.764
14 0.390 0.007 0.908
15 0.018 0.016 0.193
16 0.572 0.708 0.456
17 0.667 0.762 0.046
18 0.535 0.752 0.764
19 0.639 0.506 0.909
20 0.267 0.516 0.194

Each line gives the elements on the shared sites in that order, the space group before relaxing if it isn't P1, the number of arrangements that symmetry makes the same as this one, the relaxed volume in Å³/atom, and the energy in meV per atom above the lowest state of SrSn3PbTe9 that the search found. These are the 100 lowest of the 1542, in no order.

Pb Sn Sn Sn Sr Sn Sn Sn Sn Sr Pb Sn Sn Pb Sr Sn Sn Pb Sn Sr, ×4, 31.61, +3.9
Sn Sn Sn Sn Sr Pb Sn Sn Sn Sr Pb Sn Pb Sn Sr Sn Sn Pb Sn Sr, ×4, 31.64, +3.8
Pb Sn Sn Sn Sr Sn Sn Sn Sn Sr Sn Sn Pb Sn Sr Pb Pb Sn Sn Sr, ×4, 31.67, +4.9
Sn Sn Pb Sn Sr Sn Sn Sn Sn Sr Pb Pb Sn Sn Sr Pb Sn Sn Sn Sr, ×4, 31.67, +4.9
Pb Sn Sn Sn Sr Sn Sn Sn Sn Sr Pb Sn Sn Sn Sr Sn Pb Sn Pb Sr, ×4, 31.64, +5.2
Pb Sn Pb Pb Sr Sn Sn Sn Pb Sr Sn Sn Sn Sn Sr Sn Sn Sn Sn Sr, ×4, 31.65, +5.2
Pb Pb Sn Sn Sr Sn Sn Sn Sn Sr Sn Sn Sn Sn Sr Pb Sn Sn Pb Sr, ×4, 31.68, +4.9
Pb Sn Sn Pb Sr Sn Sn Sn Pb Sr Pb Sn Sn Sn Sr Sn Sn Sn Sn Sr, ×4, 31.62, +3.9
Pb Sn Sn Sn Sr Sn Sn Sn Pb Sr Sn Sn Pb Pb Sr Sn Sn Sn Sn Sr, ×4, 31.65, +5.1
Sn Sn Sn Sn Sr Pb Sn Sn Sn Sr Pb Sn Pb Sn Sr Sn Pb Sn Sn Sr, ×4, 31.67, +5.0
Pb Sn Sn Sn Sr Pb Sn Sn Sn Sr Pb Sn Sn Pb Sr Sn Sn Sn Sn Sr, ×4, 31.63, +2.5
Pb Sn Sn Sn Sr Sn Sn Pb Sn Sr Sn Sn Sn Pb Sr Pb Sn Sn Sn Sr, ×4, 31.65, +3.6
Sn Sn Pb Sn Sr Sn Sn Sn Sn Sr Pb Sn Sn Sn Sr Pb Sn Sn Pb Sr, ×4, 31.65, +3.6
Pb Sn Sn Sn Sr Pb Sn Sn Sn Sr Pb Pb Sn Sn Sr Sn Sn Sn Sn Sr, ×4, 31.65, +3.9
Pb Sn Sn Pb Sr Pb Sn Pb Sn Sr Sn Sn Sn Sn Sr Sn Sn Sn Sn Sr, ×4, 31.64, +3.6
Sn Sn Sn Sn Sr Sn Sn Sn Sn Sr Pb Sn Pb Pb Sr Sn Sn Pb Sn Sr, ×4, 31.64, +5.2
Pb Sn Pb Sn Sr Pb Sn Sn Sn Sr Sn Sn Sn Sn Sr Sn Sn Pb Sn Sr, ×4, 31.64, +3.7
Sn Sn Sn Sn Sr Pb Sn Sn Pb Sr Sn Sn Sn Pb Sr Sn Sn Pb Sn Sr, ×4, 31.65, +5.1
Pb Sn Sn Sn Sr Sr Sn Sn Sn Sr Pb Sn Sn Sn Sr Pb Sn Sn Sn Pb, ×4, 31.58, +4.6
Pb Sn Sn Sn Sr Pb Sn Sn Sn Sr Sr Sn Sn Sn Pb Pb Sn Sn Sn Sr, ×4, 31.58, +4.6
Sn Sn Sn Sn Sr Pb Sn Sn Sn Sr Pb Sn Pb Sn Sr Sn Sn Sn Pb Sr, ×4, 31.64, +3.6
Sn Sn Pb Pb Sr Pb Sn Sn Sn Sr Pb Sn Sn Sn Sr Sn Sn Sn Sn Sr, ×4, 31.64, +3.6
Sn Sn Sn Sn Sr Pb Sn Sn Sn Sr Pb Sn Pb Pb Sr Sn Sn Sn Sn Sr, ×4, 31.64, +3.6
Pb Sn Sn Sn Sr Pb Sn Pb Sn Sr Sn Sn Sn Sn Sr Pb Sn Sn Sn Sr, ×4, 31.63, +2.6
Sn Sn Sn Sn Sr Pb Sn Sn Sn Sr Sn Sn Sn Pb Sr Pb Sn Sn Pb Sr, ×4, 31.62, +3.9
Pb Sn Sn Sn Sr Pb Sn Sn Sn Sr Sn Sn Pb Sn Sr Sn Sn Pb Sn Sr, ×4, 31.64, +3.7
Sr Sn Sn Sn Sr Pb Sn Sn Sn Sr Pb Sn Sn Sn Sr Pb Sn Sn Sn Pb, ×4, 31.58, +4.6
Pb Sn Pb Sn Sr Sn Sn Sn Sn Sr Sn Pb Sn Sn Sr Pb Sn Sn Sn Sr, ×4, 31.68, +5.0
Sn Sn Pb Sn Sr Pb Sn Sn Sn Sr Pb Sn Sn Sn Sr Sn Sn Sn Pb Sr, ×4, 31.64, +3.5
Sn Sn Pb Sn Sr Sn Pb Sn Sn Sr Pb Sn Sn Sn Sr Pb Sn Sn Sn Sr, ×4, 31.67, +4.9
Pb Pb Sn Sn Sr Sn Sn Sn Pb Sr Sn Sn Sn Sn Sr Pb Sn Sn Sn Sr, ×4, 31.68, +4.9
Pb Sn Pb Sn Sr Pb Sn Sn Pb Sr Sn Sn Sn Sn Sr Sn Sn Sn Sn Sr, ×4, 31.65, +3.6
Pb Sn Pb Sn Sr Sn Sn Sn Sn Sr Pb Sn Pb Sn Sr Sn Sn Sn Sn Sr, ×2, 31.61, +4.2
Sn Sn Sn Pb Sr Pb Sn Sn Sn Sr Pb Sn Pb Sn Sr Sn Sn Sn Sn Sr, ×4, 31.64, +3.6
Pb Sn Sn Pb Sr Sn Sn Sn Sn Sr Pb Sn Sn Pb Sr Sn Sn Sn Sn Sr, ×2, 31.62, +4.0
Sn Pb Sn Sn Sr Sn Sn Sn Sn Sr Pb Sn Sn Sn Sr Pb Sn Sn Pb Sr, ×4, 31.68, +4.9
Pb Sn Pb Sn Sr Sn Sn Pb Sn Sr Pb Sn Sn Sn Sr Sn Sn Sn Sn Sr, ×4, 31.61, +4.0
Pb Sn Pb Sn Sr Pb Sn Sn Sn Sr Sn Sn Sn Sn Sr Pb Sn Sn Sn Sr, ×4, 31.62, +2.6
Pb Sn Sn Sn Sr Pb Sn Sn Sn Sr Pb Sn Sn Sn Sr Pb Sn Sn Sn Sr, ×1, 31.59, +1.7
Pb Sn Pb Sn Sr Sn Sn Sn Sn Sr Sn Sn Sn Sn Sr Pb Pb Sn Sn Sr, ×4, 31.67, +5.0
Sn Sn Sn Pb Sr Pb Sn Pb Sn Sr Pb Sn Sn Sn Sr Sn Sn Sn Sn Sr, ×4, 31.65, +3.6
Pb Sn Pb Pb Sr Sn Sn Sn Sn Sr Sn Sn Sn Sn Sr Sn Sn Pb Sn Sr, ×4, 31.64, +5.2
Pb Sn Sn Sn Sr Sn Pb Sn Sn Sr Sn Sn Pb Sn Sr Pb Sn Sn Sn Sr, ×4, 31.67, +4.9
Pb Sn Sn Sn Sr Sn Sn Sn Pb Sr Pb Sn Sn Sn Sr Sn Sn Sn Pb Sr, ×2, 31.62, +4.0
Sn Sn Sn Sn Sr Pb Sn Sn Pb Sr Sn Pb Sn Sn Sr Pb Sn Sn Sn Sr, ×4, 31.64, +5.2
Sn Pb Sn Sn Sr Pb Sn Sn Sn Sr Pb Sn Sn Sn Sr Pb Sn Sn Sn Sr, ×4, 31.65, +3.9
Pb Sn Pb Sn Sr Sn Sn Sn Pb Sr Sn Sn Sn Pb Sr Sn Sn Sn Sn Sr, ×4, 31.64, +5.2
Pb Sn Sn Sn Sr Pb Sn Pb Sn Sr Sn Sn Sn Sn Sr Sn Sn Pb Sn Sr, ×4, 31.64, +3.9
Sn Sn Sn Pb Sr Sn Sn Sn Sn Sr Pb Sn Pb Pb Sr Sn Sn Sn Sn Sr, ×4, 31.64, +5.2
Pb Sn Sn Sn Sr Sn Pb Sn Sn Sr Pb Sn Sn Pb Sr Sn Sn Sn Sn Sr, ×4, 31.64, +5.2
Sn Sn Sn Sn Sr Pb Sn Sn Sn Sr Sn Sn Pb Sn Sr Pb Sn Sn Pb Sr, ×4, 31.61, +3.9
Sn Sn Sn Sn Sr Sn Sn Sn Sn Sr Pb Sn Sn Pb Sr Sn Sn Pb Pb Sr, ×4, 31.64, +5.1
Pb Sn Sn Sn Sr Sr Sn Sn Sn Sr Pb Sn Sn Sn Pb Pb Sn Sn Sn Sr, ×4, 31.58, +4.6
Pb Pb Sn Sn Sr Pb Sn Sn Sn Sr Pb Sn Sn Sn Sr Sn Sn Sn Sn Sr, ×4, 31.65, +3.9
Pb Sn Sn Sn Sr Pb Sn Sn Pb Sr Sn Sn Sn Pb Sr Sn Sn Sn Sn Sr, ×4, 31.65, +3.6
Pb Sn Sn Pb Sr Pb Sn Sn Sn Sr Sn Sn Sn Sn Sr Sn Pb Sn Sn Sr, ×4, 31.68, +4.9
Sn Sn Sn Sn Sr Pb Sn Sn Sn Sr Pb Sn Sn Sn Sr Sn Pb Pb Sn Sr, ×4, 31.67, +4.9
Pb Sn Sn Sn Sr Pb Pb Sn Sn Sr Sn Sn Sn Sn Sr Sn Sn Sn Pb Sr, ×4, 31.68, +4.9
Pb Sn Pb Sn Sr Pb Sn Pb Sn Sr Sn Sn Sn Sn Sr Sn Sn Sn Sn Sr, ×4, 31.64, +3.8
Sn Sn Sn Sn Sr Pb Sn Sn Sn Sr Sn Sn Pb Pb Sr Pb Sn Sn Sn Sr, ×4, 31.61, +3.9
Pb Sn Sn Pb Sr Pb Sn Sn Sn Sr Sn Sn Sn Sn Sr Sn Sn Pb Sn Sr, ×4, 31.64, +3.6
Sn Sn Sn Pb Sr Pb Sn Sn Sn Sr Pb Sn Sn Sn Sr Pb Sn Sn Sn Sr, ×4, 31.62, +2.5
Sn Sn Sn Sn Sr Pb Sn Sn Sn Sr Pb Sn Sn Sn Sr Sn Sn Pb Pb Sr, ×4, 31.64, +3.6
Sn Sn Sn Sn Sr Sn Sn Sn Sn Sr Sn Sn Pb Pb Sr Pb Sn Sn Pb Sr, ×4, 31.64, +5.1
Pb Pb Sn Sn Sr Sn Sn Sn Sn Sr Pb Sn Sn Pb Sr Sn Sn Sn Sn Sr, ×4, 31.64, +5.2
Sn Sn Sn Pb Sr Pb Sn Pb Sn Sr Sn Sn Sn Sn Sr Sn Sn Sn Pb Sr, ×4, 31.65, +5.2
Sn Sn Sn Sn Sr Pb Sn Sn Sn Sr Sn Sn Pb Sn Sr Pb Sn Pb Sn Sr, ×4, 31.61, +4.0
Sn Sn Sn Sn Sr Pb Sn Pb Sn Sr Sn Sn Sn Pb Sr Pb Sn Sn Sn Sr, ×4, 31.61, +3.9
Sn Sn Sn Pb Sr Pb Sn Sn Pb Sr Pb Sn Sn Sn Sr Sn Sn Sn Sn Sr, ×4, 31.65, +3.6
Pb Sn Sn Sn Sr Sn Sn Sn Sn Sr Sn Sn Sn Sn Sr Pb Sn Pb Pb Sr, ×4, 31.64, +3.6
Sn Sn Sn Sn Sr Pb Sn Sn Sn Sr Pb Pb Sn Sn Sr Sn Sn Pb Sn Sr, ×4, 31.67, +4.9
Pb Sn Sn Sn Sr Pb Sn Sn Pb Sr Sn Sn Sn Sn Sr Sn Sn Pb Sn Sr, ×4, 31.64, +3.6
Sn Sn Sn Sn Sr Pb Sn Sn Pb Sr Pb Sn Sn Sn Sr Pb Sn Sn Sn Sr, ×4, 31.63, +2.5
Sn Sn Pb Sn Sr Sn Sn Sn Sn Sr Pb Sn Pb Sn Sr Pb Sn Sn Sn Sr, ×4, 31.64, +3.9
Sn Sn Sn Pb Sr Sn Sn Sn Sn Sr Pb Sn Sn Pb Sr Pb Sn Sn Sn Sr, ×4, 31.66, +3.7
Pb Sn Sn Sn Sr Sn Sn Sn Sn Sr Sn Sn Sn Pb Sr Sn Sn Pb Pb Sr, ×4, 31.65, +5.1
Sn Sn Sn Sn Sr Pb Pb Sn Sn Sr Pb Sn Sn Pb Sr Sn Sn Sn Sn Sr, ×4, 31.67, +4.9
Pb Sn Sn Sn Sr Sn Sn Pb Sn Sr Sn Sn Pb Sn Sr Sn Sn Sn Pb Sr, ×4, 31.64, +5.2
Pb Sn Sn Sn Sr Pb Sn Sn Sn Sr Sn Pb Sn Pb Sr Sn Sn Sn Sn Sr, ×4, 31.68, +4.9
Pb Pb Sn Pb Sr Sn Sn Sn Sn Sr Pb Sn Sn Sn Sr Sn Sn Sn Sn Sr, ×4, 31.64, +5.2
Sn Sn Sn Pb Sr Pb Sn Pb Sn Sr Sn Sn Sn Sn Sr Pb Sn Sn Sn Sr, ×4, 31.61, +3.9
Pb Sn Sn Sn Sr Sn Pb Sn Sn Sr Sn Sn Sn Sn Sr Pb Sn Sn Pb Sr, ×4, 31.68, +4.9
Pb Sn Pb Sn Sr Pb Sn Sn Sn Sr Pb Sn Sn Sn Sr Sn Sn Sn Sn Sr, ×4, 31.62, +2.6
Pb Sn Sn Sn Sr Sn Sn Pb Sn Sr Pb Sn Sn Sn Sr Pb Sn Sn Sn Sr, ×4, 31.63, +2.5
Pb Sn Sn Sn Sr Sn Sn Sn Pb Sr Sn Pb Sn Sn Sr Pb Sn Sn Sn Sr, ×4, 31.68, +4.9
Pb Sn Sn Sn Sr Pb Sn Sn Sn Sr Sn Sn Sn Pb Sr Sn Sn Sn Pb Sr, ×4, 31.65, +3.7
Sn Sn Pb Pb Sr Pb Sn Sn Sn Sr Sn Sn Sn Sn Sr Sn Sn Pb Sn Sr, ×4, 31.64, +5.2
Pb Sn Sn Sn Sr Pb Sn Sn Sn Sr Sn Pb Sn Sn Sr Sn Sn Sn Pb Sr, ×4, 31.68, +4.9
Pb Sn Sn Pb Sr Sn Sn Sn Sn Sr Sn Sn Sn Sn Sr Pb Sn Sn Pb Sr, ×4, 31.65, +3.7
Pb Sn Sn Pb Sr Sn Sn Sn Sn Sr Pb Sn Pb Sn Sr Sn Sn Sn Sn Sr, ×4, 31.61, +3.9
Pb Sn Sn Sn Sr Sn Sn Sn Pb Sr Sn Sn Sn Sn Sr Pb Sn Pb Sn Sr, ×4, 31.64, +3.6
Sn Sn Sn Sn Sr Pb Sn Pb Pb Sr Sn Sn Sn Sn Sr Pb Sn Sn Sn Sr, ×4, 31.62, +3.8
Sn Pb Sn Sn Sr Sn Sn Sn Sn Sr Pb Sn Pb Sn Sr Pb Sn Sn Sn Sr, ×4, 31.67, +5.0
Sn Sn Sn Sn Sr Pb Sn Sn Sn Sr Sn Sn Pb Pb Sr Sn Sn Sn Pb Sr, ×4, 31.64, +5.1
Pb Sn Sn Sn Sr Sn Pb Pb Sn Sr Pb Sn Sn Sn Sr Sn Sn Sn Sn Sr, ×4, 31.64, +5.2
Sn Sn Sn Sn Sr Pb Sn Sn Sn Sr Pb Pb Sn Sn Sr Pb Sn Sn Sn Sr, ×4, 31.65, +3.9
Pb Sn Sn Pb Sr Sn Sn Sn Sn Sr Sn Sn Sn Pb Sr Pb Sn Sn Sn Sr, ×4, 31.65, +3.7
Sn Sn Sn Sn Sr Pb Sn Sn Pb Sr Pb Sn Sn Sn Sr Sn Sn Pb Sn Sr, ×4, 31.64, +3.6
Sn Sn Pb Sn Sr Pb Sn Sn Pb Sr Sn Sn Sn Sn Sr Sn Sn Pb Sn Sr, ×4, 31.64, +5.1
Sn Sn Sn Sn Sr Pb Sn Sn Sn Sr Pb Sn Sn Pb Sr Pb Sn Sn Sn Sr, ×4, 31.62, +2.5

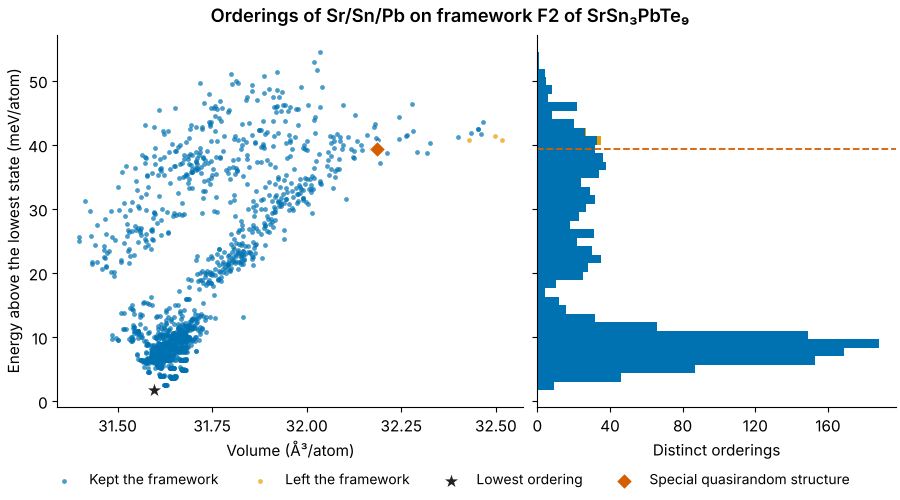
A sample of 1,542 orderings of Sr/Sn/Pb in the 56-atom cell of framework F2, weighted towards low energies, lies from +1.7 to +54.5 meV/atom once relaxed. The special quasirandom structure lies at +39.4. In 3 the atoms left the framework.
